# Photoelasticity: Np4P3Cl7, polymorph S3

The nominal charges in Np4P3Cl7 are Np +4, P -3 and Cl -1.

The modes are from r²SCAN+rVV10 with a Hubbard U of 3.03 eV on Np, and the response to a field from HSE06, in our DFT code. The log of the vibrations tells of the spins and the U.

A strain changes the refractive indices. The photoelastic tensor p is the slope of the inverse of ε∞ against the strain.

The relaxed cell was strained in each of the six ways, in both senses, with the atoms held at their fractional places. The stress in GPa, positive in tension, and the forces in eV/Å are from r²SCAN+rVV10 with a Hubbard U of 3.03 eV on Np on a mesh of 8×3×2 k-points. ε∞ is from HSE06 on a mesh of 5×2×2. Shears are engineering strains, and tensors are listed as xx, yy, zz, yz, xz and xy. Our DFT code returned:

```
strain xx +1%
stress 1.0934 0.3998 0.4223 0.0130 0.0000 0.0000
ε∞ 8.126367 5.636057 4.387128 -0.102448 -0.000003 -0.000057
P1 0.02940 0.01643 -0.02081
P2 -0.03293 -0.01227 -0.03400
P3 0.01286 0.00419 -0.03106
P4 -0.02940 0.01644 -0.02081
P5 0.03293 -0.01227 -0.03400
P6 -0.01286 0.00419 -0.03107
Cl1 -0.00089 -0.02701 0.05292
Cl2 0.00362 0.01371 -0.05063
Cl3 0.00003 -0.02753 -0.09291
Cl4 0.00437 0.00227 0.06790
Cl5 0.00201 0.04564 0.03961
Cl6 -0.00035 -0.00030 0.00173
Cl7 -0.00023 -0.03573 -0.03027
Cl8 0.00089 -0.02701 0.05292
Cl9 -0.00362 0.01371 -0.05063
Cl10 -0.00003 -0.02753 -0.09291
Cl11 -0.00437 0.00227 0.06789
Cl12 -0.00201 0.04564 0.03961
Cl13 0.00036 -0.00030 0.00173
Cl14 0.00022 -0.03573 -0.03027
Np1 -0.00904 -0.01599 -0.01846
Np2 0.01173 0.02459 0.07574
Np3 -0.00973 0.05102 0.00246
Np4 -0.00966 -0.03902 0.03778
Np5 0.00904 -0.01599 -0.01846
Np6 -0.01172 0.02459 0.07573
Np7 0.00974 0.05101 0.00246
Np8 0.00966 -0.03902 0.03778

strain xx -1%
stress -1.1718 -0.4282 -0.4502 -0.0164 0.0000 0.0000
ε∞ 8.627863 5.725617 4.466057 -0.104619 -0.000008 -0.000088
P1 -0.02363 -0.02182 0.02118
P2 0.02049 0.01445 0.04213
P3 -0.00492 -0.00215 0.02756
P4 0.02363 -0.02182 0.02118
P5 -0.02049 0.01445 0.04214
P6 0.00494 -0.00215 0.02756
Cl1 0.00025 0.03156 -0.05935
Cl2 -0.00340 -0.01697 0.05538
Cl3 -0.00076 0.02727 0.10255
Cl4 -0.00374 -0.00253 -0.07410
Cl5 -0.00140 -0.05062 -0.04161
Cl6 0.00075 0.00081 -0.00009
Cl7 0.00037 0.03866 0.02959
Cl8 -0.00025 0.03156 -0.05935
Cl9 0.00339 -0.01697 0.05538
Cl10 0.00077 0.02727 0.10255
Cl11 0.00374 -0.00253 -0.07410
Cl12 0.00139 -0.05062 -0.04161
Cl13 -0.00073 0.00081 -0.00009
Cl14 -0.00036 0.03866 0.02959
Np1 0.00927 0.01849 0.01724
Np2 -0.01572 -0.02475 -0.08123
Np3 0.01018 -0.05313 -0.00059
Np4 0.00888 0.04072 -0.03866
Np5 -0.00927 0.01849 0.01724
Np6 0.01572 -0.02475 -0.08123
Np7 -0.01018 -0.05312 -0.00059
Np8 -0.00888 0.04072 -0.03866

strain yy +1%
stress 0.3897 1.0771 0.3678 0.0033 0.0000 0.0000
ε∞ 8.237395 5.619757 4.391927 -0.109507 -0.000006 -0.000074
P1 -0.02393 -0.17488 -0.02473
P2 0.01525 0.10147 0.06681
P3 0.00144 0.11907 -0.06240
P4 0.02392 -0.17488 -0.02474
P5 -0.01525 0.10147 0.06681
P6 -0.00142 0.11906 -0.06240
Cl1 0.00296 0.00411 0.01840
Cl2 -0.00162 0.02453 -0.03919
Cl3 -0.00007 -0.01688 -0.02151
Cl4 -0.00440 -0.04006 0.02142
Cl5 0.00563 0.05276 0.03481
Cl6 0.00133 0.04043 0.05442
Cl7 -0.00301 -0.06131 -0.02953
Cl8 -0.00296 0.00411 0.01840
Cl9 0.00162 0.02453 -0.03919
Cl10 0.00007 -0.01688 -0.02151
Cl11 0.00440 -0.04006 0.02142
Cl12 -0.00563 0.05276 0.03480
Cl13 -0.00131 0.04043 0.05442
Cl14 0.00301 -0.06131 -0.02952
Np1 0.00238 0.02961 0.02761
Np2 -0.00765 -0.02737 -0.04000
Np3 0.00935 -0.07066 0.00299
Np4 0.00337 0.01919 -0.00908
Np5 -0.00238 0.02961 0.02761
Np6 0.00765 -0.02737 -0.04000
Np7 -0.00935 -0.07066 0.00299
Np8 -0.00337 0.01919 -0.00908

strain yy -1%
stress -0.4390 -1.1687 -0.3848 -0.0134 0.0000 0.0000
ε∞ 8.481564 5.743614 4.460234 -0.097258 -0.000006 -0.000098
P1 0.03284 0.18244 0.02815
P2 -0.03133 -0.11329 -0.06891
P3 0.00607 -0.12239 0.05891
P4 -0.03283 0.18245 0.02815
P5 0.03132 -0.11329 -0.06891
P6 -0.00606 -0.12240 0.05891
Cl1 -0.00384 -0.00424 -0.01892
Cl2 0.00189 -0.02165 0.04122
Cl3 -0.00049 0.01462 0.02503
Cl4 0.00557 0.04851 -0.02109
Cl5 -0.00544 -0.05222 -0.03748
Cl6 -0.00071 -0.04726 -0.05704
Cl7 0.00351 0.06238 0.02959
Cl8 0.00384 -0.00424 -0.01892
Cl9 -0.00189 -0.02165 0.04122
Cl10 0.00049 0.01462 0.02503
Cl11 -0.00557 0.04851 -0.02109
Cl12 0.00545 -0.05222 -0.03748
Cl13 0.00072 -0.04726 -0.05704
Cl14 -0.00351 0.06238 0.02959
Np1 -0.00259 -0.02402 -0.02712
Np2 0.00532 0.02821 0.03847
Np3 -0.00901 0.07275 -0.00024
Np4 -0.00466 -0.02383 0.00942
Np5 0.00259 -0.02402 -0.02712
Np6 -0.00531 0.02821 0.03848
Np7 0.00902 0.07274 -0.00024
Np8 0.00466 -0.02383 0.00942

strain zz +1%
stress 0.4099 0.3622 0.9978 -0.0374 0.0000 0.0000
ε∞ 8.224036 5.615549 4.392041 -0.096992 -0.000002 -0.000057
P1 0.03609 -0.04585 -0.04177
P2 -0.00252 -0.04328 0.11696
P3 0.00037 0.06351 -0.16727
P4 -0.03610 -0.04585 -0.04177
P5 0.00252 -0.04328 0.11696
P6 -0.00036 0.06351 -0.16727
Cl1 -0.00018 -0.03312 0.05876
Cl2 -0.00021 0.02253 -0.07900
Cl3 -0.00086 -0.03719 -0.07279
Cl4 0.00120 0.02582 0.05919
Cl5 -0.00053 0.02455 0.03595
Cl6 0.00244 0.01645 0.12551
Cl7 -0.00006 -0.01653 -0.05541
Cl8 0.00018 -0.03312 0.05876
Cl9 0.00021 0.02253 -0.07900
Cl10 0.00086 -0.03719 -0.07279
Cl11 -0.00120 0.02582 0.05919
Cl12 0.00053 0.02455 0.03595
Cl13 -0.00242 0.01645 0.12551
Cl14 0.00006 -0.01653 -0.05542
Np1 -0.00548 -0.04533 -0.03460
Np2 -0.00287 0.03130 -0.00307
Np3 -0.01699 0.00644 0.03364
Np4 -0.01472 0.03070 0.02388
Np5 0.00548 -0.04533 -0.03460
Np6 0.00287 0.03130 -0.00307
Np7 0.01699 0.00644 0.03364
Np8 0.01472 0.03070 0.02388

strain zz -1%
stress -0.4628 -0.3900 -1.0481 0.0510 0.0000 0.0000
ε∞ 8.498940 5.747255 4.461198 -0.110403 -0.000009 -0.000084
P1 -0.03348 0.04189 0.04316
P2 -0.00945 0.05052 -0.11904
P3 0.00694 -0.06613 0.16998
P4 0.03349 0.04189 0.04316
P5 0.00945 0.05052 -0.11903
P6 -0.00692 -0.06614 0.16998
Cl1 -0.00060 0.03552 -0.05990
Cl2 0.00044 -0.02418 0.08245
Cl3 0.00020 0.03631 0.07569
Cl4 -0.00057 -0.02642 -0.06224
Cl5 0.00102 -0.02334 -0.03713
Cl6 -0.00189 -0.01354 -0.13135
Cl7 0.00026 0.01383 0.05612
Cl8 0.00060 0.03552 -0.05990
Cl9 -0.00044 -0.02418 0.08246
Cl10 -0.00020 0.03631 0.07569
Cl11 0.00057 -0.02642 -0.06224
Cl12 -0.00102 -0.02334 -0.03713
Cl13 0.00191 -0.01354 -0.13135
Cl14 -0.00026 0.01383 0.05612
Np1 0.00574 0.04859 0.03705
Np2 -0.00052 -0.03113 0.00485
Np3 0.01914 -0.00780 -0.03779
Np4 0.01538 -0.03412 -0.02186
Np5 -0.00574 0.04859 0.03705
Np6 0.00053 -0.03113 0.00485
Np7 -0.01914 -0.00780 -0.03779
Np8 -0.01538 -0.03412 -0.02186

strain yz +2%
stress 0.0046 -0.0176 -0.1132 0.7588 0.0000 0.0000
ε∞ 8.442142 5.649867 4.442763 -0.099329 -0.000008 -0.000091
P1 -0.03240 -0.07689 -0.09459
P2 -0.00648 0.23191 -0.06447
P3 0.06526 -0.18279 0.12718
P4 0.03240 -0.07690 -0.09459
P5 0.00649 0.23191 -0.06447
P6 -0.06525 -0.18278 0.12718
Cl1 -0.00966 0.02940 -0.06832
Cl2 -0.00192 -0.06241 0.03216
Cl3 -0.00521 -0.04557 -0.06396
Cl4 0.00335 0.02269 0.05026
Cl5 0.00620 0.06194 0.02718
Cl6 0.00262 0.07167 0.01509
Cl7 0.00086 -0.05365 0.00361
Cl8 0.00966 0.02940 -0.06832
Cl9 0.00192 -0.06242 0.03216
Cl10 0.00522 -0.04557 -0.06396
Cl11 -0.00336 0.02269 0.05026
Cl12 -0.00620 0.06194 0.02718
Cl13 -0.00260 0.07167 0.01508
Cl14 -0.00086 -0.05365 0.00361
Np1 0.00133 0.02596 -0.12101
Np2 0.00278 -0.07533 0.03619
Np3 -0.01620 0.03981 0.04047
Np4 -0.02198 0.01327 0.08022
Np5 -0.00133 0.02596 -0.12101
Np6 -0.00279 -0.07533 0.03619
Np7 0.01620 0.03980 0.04047
Np8 0.02197 0.01327 0.08022

strain yz -2%
stress -0.0543 -0.0495 0.0631 -0.7434 0.0000 0.0000
ε∞ 8.287885 5.708665 4.412034 -0.110373 -0.000009 -0.000082
P1 0.03637 0.07849 0.08787
P2 -0.01020 -0.22955 0.05644
P3 -0.05443 0.16691 -0.11108
P4 -0.03637 0.07849 0.08787
P5 0.01019 -0.22956 0.05644
P6 0.05445 0.16691 -0.11108
Cl1 0.00850 -0.03042 0.06657
Cl2 0.00226 0.06138 -0.02694
Cl3 0.00475 0.04359 0.06836
Cl4 -0.00272 -0.01864 -0.05020
Cl5 -0.00607 -0.06275 -0.02951
Cl6 -0.00205 -0.07267 -0.02503
Cl7 -0.00029 0.04929 0.00180
Cl8 -0.00850 -0.03042 0.06657
Cl9 -0.00226 0.06138 -0.02694
Cl10 -0.00475 0.04359 0.06836
Cl11 0.00273 -0.01864 -0.05020
Cl12 0.00607 -0.06275 -0.02951
Cl13 0.00206 -0.07267 -0.02503
Cl14 0.00029 0.04929 0.00180
Np1 -0.00132 -0.02489 0.11995
Np2 -0.00437 0.07935 -0.03599
Np3 0.01694 -0.02822 -0.04028
Np4 0.02243 -0.01188 -0.08197
Np5 0.00132 -0.02489 0.11995
Np6 0.00437 0.07935 -0.03599
Np7 -0.01694 -0.02821 -0.04028
Np8 -0.02243 -0.01188 -0.08197

strain xz +2%
stress -0.0591 -0.0177 -0.0430 -0.0024 0.9194 0.0446
ε∞ 8.360914 5.681453 4.425893 -0.103227 -0.002359 -0.017567
P1 -0.05055 -0.03335 0.05753
P2 -0.02310 0.00730 0.00266
P3 -0.08010 0.05442 -0.00730
P4 -0.05077 0.03024 -0.05143
P5 -0.01647 -0.00960 -0.00032
P6 -0.08411 -0.04776 0.01301
Cl1 0.11278 0.00399 0.00104
Cl2 -0.09149 -0.00786 0.00690
Cl3 -0.15374 0.00383 0.01195
Cl4 0.11552 -0.00065 -0.00550
Cl5 0.08679 0.00344 0.00098
Cl6 0.02000 0.00189 0.00368
Cl7 -0.06156 0.00082 0.00074
Cl8 0.11357 0.00562 -0.01192
Cl9 -0.09137 0.00118 0.00468
Cl10 -0.15372 -0.00068 0.00747
Cl11 0.11534 -0.00144 -0.01170
Cl12 0.08645 -0.00491 -0.00225
Cl13 0.01953 -0.00231 -0.00296
Cl14 -0.06166 -0.00089 -0.00044
Np1 0.00056 0.01450 -0.00735
Np2 0.04115 0.01435 0.01566
Np3 0.02872 -0.03863 -0.03770
Np4 0.05461 -0.02209 -0.03992
Np5 0.00007 0.00171 0.01476
Np6 0.04416 -0.02255 -0.01887
Np7 0.02602 0.02955 0.03032
Np8 0.05342 0.01990 0.02624

strain xz -2%
stress -0.0591 -0.0177 -0.0430 -0.0023 -0.9194 -0.0446
ε∞ 8.360564 5.681618 4.425898 -0.103197 0.002338 0.017408
P1 0.05078 0.03025 -0.05142
P2 0.01650 -0.00961 -0.00031
P3 0.08412 -0.04777 0.01300
P4 0.05056 -0.03336 0.05753
P5 0.02314 0.00730 0.00268
P6 0.08013 0.05442 -0.00729
Cl1 -0.11356 0.00562 -0.01191
Cl2 0.09137 0.00119 0.00469
Cl3 0.15374 -0.00067 0.00747
Cl4 -0.11534 -0.00145 -0.01170
Cl5 -0.08645 -0.00492 -0.00225
Cl6 -0.01950 -0.00231 -0.00295
Cl7 0.06166 -0.00090 -0.00045
Cl8 -0.11278 0.00400 0.00104
Cl9 0.09149 -0.00787 0.00690
Cl10 0.15375 0.00381 0.01195
Cl11 -0.11553 -0.00062 -0.00551
Cl12 -0.08679 0.00347 0.00098
Cl13 -0.01997 0.00189 0.00369
Cl14 0.06154 0.00082 0.00073
Np1 -0.00008 0.00172 0.01479
Np2 -0.04422 -0.02257 -0.01888
Np3 -0.02602 0.02956 0.03033
Np4 -0.05343 0.01990 0.02624
Np5 -0.00057 0.01448 -0.00737
Np6 -0.04121 0.01436 0.01568
Np7 -0.02872 -0.03866 -0.03771
Np8 -0.05463 -0.02212 -0.03992

strain xy +2%
stress -0.0463 -0.0423 -0.0106 0.0005 0.0444 0.7819
ε∞ 8.373649 5.676743 4.425972 -0.103452 -0.007525 -0.050001
P1 -0.02259 -0.05331 -0.02211
P2 -0.01602 0.01957 0.01379
P3 0.03043 -0.01197 0.03758
P4 -0.02734 0.05009 0.01749
P5 -0.00816 -0.01373 -0.00194
P6 0.02373 0.00528 -0.04622
Cl1 -0.04229 0.00131 -0.00384
Cl2 0.00634 -0.00551 -0.00140
Cl3 -0.04180 -0.00074 0.00212
Cl4 -0.00819 -0.00530 0.00316
Cl5 0.08731 -0.00057 0.00232
Cl6 0.00723 0.00102 0.00697
Cl7 -0.04459 0.00323 0.00112
Cl8 -0.04112 -0.00055 -0.00150
Cl9 0.00606 0.00639 0.00590
Cl10 -0.04111 -0.00322 0.00289
Cl11 -0.00877 0.00683 -0.00626
Cl12 0.08787 -0.00973 -0.00922
Cl13 0.00658 0.00101 -0.00241
Cl14 -0.04441 0.00632 0.00124
Np1 0.00871 -0.00634 -0.00514
Np2 0.01525 0.00215 0.01778
Np3 0.03095 0.03742 -0.04175
Np4 -0.01186 0.02495 -0.01119
Np5 0.00857 -0.00578 -0.00337
Np6 0.01926 0.00879 -0.01173
Np7 0.03167 -0.03172 0.04139
Np8 -0.01167 -0.02588 0.01431

strain xy -2%
stress -0.0463 -0.0423 -0.0106 0.0005 -0.0444 -0.7820
ε∞ 8.373723 5.676704 4.425969 -0.103459 0.007520 0.049898
P1 0.02748 0.05011 0.01748
P2 0.00807 -0.01377 -0.00191
P3 -0.02372 0.00525 -0.04620
P4 0.02272 -0.05332 -0.02211
P5 0.01602 0.01957 0.01375
P6 -0.03043 -0.01194 0.03757
Cl1 0.04114 -0.00056 -0.00149
Cl2 -0.00604 0.00625 0.00585
Cl3 0.04113 -0.00320 0.00284
Cl4 0.00880 0.00671 -0.00627
Cl5 -0.08791 -0.00979 -0.00922
Cl6 -0.00656 0.00100 -0.00239
Cl7 0.04438 0.00619 0.00124
Cl8 0.04231 0.00131 -0.00384
Cl9 -0.00632 -0.00540 -0.00137
Cl10 0.04181 -0.00076 0.00216
Cl11 0.00822 -0.00517 0.00318
Cl12 -0.08734 -0.00053 0.00232
Cl13 -0.00722 0.00101 0.00693
Cl14 0.04458 0.00335 0.00114
Np1 -0.00853 -0.00543 -0.00331
Np2 -0.01935 0.00884 -0.01178
Np3 -0.03171 -0.03173 0.04136
Np4 0.01172 -0.02576 0.01427
Np5 -0.00871 -0.00667 -0.00521
Np6 -0.01538 0.00213 0.01787
Np7 -0.03103 0.03744 -0.04172
Np8 0.01189 0.02485 -0.01116
```

For the strain xx, ε∞ xx has the slope (8.126367 − 8.627863)/0.02 = -25.0748. The slope of the inverse is −ε∞⁻¹ (slope) ε∞⁻¹. Here and for the indices, ε∞ is the unstrained one of the permittivity's run, from a mesh of 7×3×2, whose xx, yy, zz, yz, xz and xy are 8.5053, 5.6977, 4.4287, -0.1027, 0.0000, -0.0001. With the light's pairs xx, yy, zz, yz, xz and xy as rows and the strains as columns, and averaged over the symmetry, p with the atoms held is:

```
 0.347   0.169   0.190  -0.053   0.000   0.000
 0.138   0.192   0.202   0.045   0.000   0.000
 0.201   0.176   0.175  -0.040   0.000   0.000
 0.003   0.032  -0.019  -0.011   0.000   0.000
 0.000   0.000   0.000   0.000   0.004   0.011
 0.000   0.000   0.000   0.000   0.018   0.052
```

The strain's forces shift the atoms by the inverse of the force constants times those forces, and the Raman tensors turn the shifts into a further change of ε∞, 4π/V times their product. That adds:

```
 0.068  -0.076  -0.066   0.009   0.000   0.000
 0.020   0.015   0.145   0.001   0.000   0.000
 0.120   0.115   0.325   0.018   0.000   0.000
 0.005  -0.010   0.105   0.047   0.000   0.000
 0.000   0.000   0.000   0.000  -0.036   0.001
 0.000   0.000   0.000   0.000  -0.015  -0.017
```

So the whole tensor is:

```
 0.414   0.093   0.124  -0.044   0.000   0.000
 0.158   0.207   0.347   0.046   0.000   0.000
 0.322   0.290   0.500  -0.022   0.000   0.000
 0.008   0.022   0.086   0.036   0.000   0.000
 0.000   0.000   0.000   0.000  -0.032   0.012
 0.000   0.000   0.000   0.000   0.003   0.035
```

The strain xx was repeated from a mesh of 7×3×2, which returned these values of ε∞ for its two senses:

```
8.263115 5.654166 4.389793 -0.101506 -0.000006 -0.000083
8.787617 5.743806 4.469841 -0.104017 -0.000013 -0.000135
```

Its largest entry is p₃₃ = 0.500. The entries with the atoms held miss the crystal's symmetry by up to 0.0001, the tests of the frequencies move the ions' part by up to 0.0005, and an error of 15% in every Raman tensor, half of the largest change that the finer mesh made in a tensor's square, by up to 0.0486. That repeat moves its column by up to 0.0159. In quadrature, and rounded up, that is ±0.052. The cutoff and the size of the strains weren't tested.

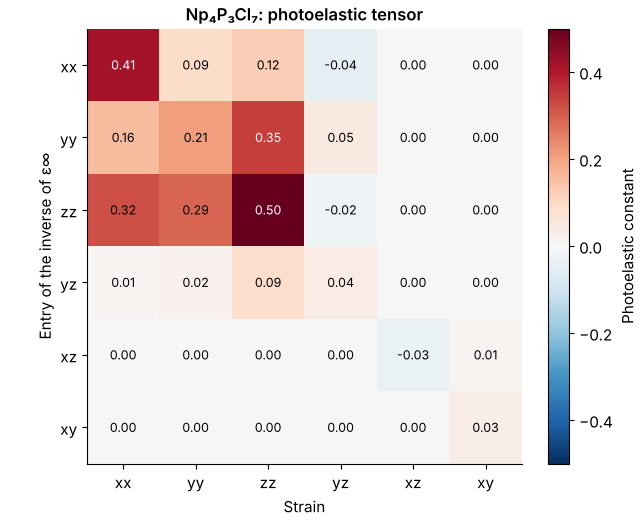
The photoelastic constants of polymorph S3 of Np4P3Cl7, with the atoms free: the change of each entry of the inverse of ε∞ for each strain.

The same stresses and forces give the elastic constants in GPa, with the atoms free:

```
87.6  32.7  18.1  -3.5   0.0   0.0
32.7  72.1   9.9  -3.0   0.0   0.0
18.1   9.9  23.2  -9.2   0.0   0.0
-3.5  -3.0  -9.2  13.0   0.0   0.0
 0.0   0.0   0.0   0.0  16.8  -0.7
 0.0   0.0   0.0   0.0  -0.7  33.5
```

Their inverse gives the strains for a pressure of 1 GPa as 0.2021, -0.8615, -5.7536, -4.2011, -0.0001, -0.0001%. Through p, ε∞ then changes by 0.38115, 0.75197 and 0.57649 along x, y and z, and over 2n that is 0.06535, 0.15751 and 0.13697 in the index for each GPa.

Sound bends light in proportion to n⁶p²/ρv³. The density ρ is 5995 kg/m³, and the speed v of a compression along each axis, taken as √(C/ρ) with that axis's own constant, is 3823, 3467 and 1968 m/s. With the light's polarisation as rows and the sound's direction as columns, the figures in 10⁻¹⁵ s³/kg are:

```
315.26   21.28  207.95
 13.75   31.82  488.70
 26.81   29.26  475.10
```

That leaves out the coupling to shear waves along an axis of low symmetry.

The error bars are numerical, and rounded up. They leave out the functional's own error, which is usually the larger, and all effects of temperature.

```
Our DFT code, r²SCAN+rVV10+U with spin, the stress and forces of a strained cell: 28 atoms (Pc at rest), 8×3×2 k-points, 500 eV, 82 s (median of 12 runs) on one NVIDIA H100 GPU
Our DFT code, HSE06 with spin, ε∞ of a strained cell: 28 atoms (Pc at rest), 5×2×2 k-points, 500 eV, 31.1 min (median of 12 runs) on one NVIDIA H100 GPU
Our DFT code, HSE06 with spin, ε∞ of a strained cell, from a finer mesh: 28 atoms (Pc at rest), 7×3×2 k-points, 500 eV, 66.2 min (median of 2 runs) on one NVIDIA H100 GPU
```
